# Inelastic neutron scattering: KRbTlV3Cl9, polymorph S1289

The nominal charges in KRbTlV3Cl9 are K +1, Rb +1, Tl +1, V +2 and Cl -1.

The phonons here are calculated in the learned interatomic potential that was used for the structure search.

A neutron that creates a phonon loses that phonon's energy, so the scattering at each momentum transfer Q maps the spectrum. For one mode of angular frequency ω and eigenvector e, the strength is |Σ b·exp(−Q·U·Q/2)·(Q·e)/√m|²·(n + 1)·ħ/(2ω). Σ runs over the primitive cell's N atoms, b is the natural element's coherent scattering length in pymatgen's table, U the atom's mean square displacement, m its mass and n the mode's occupation. The dynamical matrix is taken at Q with the atoms' positions in its phases, so e already holds the phase factor through which the atoms interfere. S(Q, E) is the sum of the strengths in an energy bin, averaged over the directions of Q, and divided by N and by the bin's width. Modes under 0.1 THz are left out.

## Polymorph S1289

The phonons are the learned potential's, from a supercell of 1800 atoms. In each of 40 shells of Q, 0.25 1/Å thick, 100 vectors were drawn at random. The table gives S(Q, E) in thousandths of fm² per meV and atom, averaged over ranges of Q in 1/Å. Empty rows are skipped. Below the optical modes the scattering comes from few of the vectors, and is the least sure. Warming fills the low modes, but its thermal factor also weakens every one-phonon line, so the warm spectrum can lie under the cold one at high energies.

| Energy (meV) | 20 K, Q 0 to 2 | 20 K, Q 2 to 4 | 20 K, Q 4 to 6 | 20 K, Q 6 to 8 | 20 K, Q 8 to 10 | 300 K, Q 2 to 10 |
| --- | --- | --- | --- | --- | --- | --- |
| 0.0 to 1.0 | 0.1 | 2.0 | 33.7 | 38.0 | 22.8 | 188.3 |
| 1.0 to 2.1 | 0.9 | 17.0 | 95.6 | 79.0 | 152.9 | 481.2 |
| 2.1 to 3.1 | 0.8 | 28.6 | 68.2 | 196.7 | 180.1 | 485.7 |
| 3.1 to 4.1 | 2.1 | 52.0 | 144.4 | 234.4 | 321.7 | 612.7 |
| 4.1 to 5.1 | 6.3 | 76.0 | 204.7 | 348.7 | 524.9 | 719.1 |
| 5.1 to 6.2 | 5.9 | 71.1 | 190.1 | 331.8 | 500.0 | 631.5 |
| 6.2 to 7.2 | 6.6 | 76.4 | 189.1 | 321.6 | 463.2 | 575.7 |
| 7.2 to 8.2 | 6.8 | 69.9 | 180.6 | 309.4 | 463.4 | 507.2 |
| 8.2 to 9.2 | 6.9 | 72.7 | 189.4 | 338.4 | 496.2 | 483.4 |
| 9.2 to 10.3 | 7.0 | 66.0 | 173.6 | 303.6 | 443.4 | 399.6 |
| 10.3 to 11.3 | 6.6 | 59.1 | 148.7 | 283.2 | 387.2 | 331.6 |
| 11.3 to 12.3 | 8.5 | 66.2 | 168.7 | 318.9 | 427.3 | 351.0 |
| 12.3 to 13.3 | 10.2 | 64.7 | 166.2 | 320.6 | 461.9 | 339.0 |
| 13.3 to 14.4 | 10.2 | 62.9 | 163.9 | 310.3 | 445.6 | 312.8 |
| 14.4 to 15.4 | 12.0 | 73.0 | 182.9 | 323.3 | 480.0 | 320.2 |
| 15.4 to 16.4 | 10.6 | 71.1 | 180.3 | 327.6 | 460.7 | 291.2 |
| 16.4 to 17.4 | 13.4 | 87.2 | 225.4 | 403.4 | 579.2 | 346.5 |
| 17.4 to 18.5 | 10.8 | 70.5 | 181.5 | 307.8 | 448.1 | 260.7 |
| 18.5 to 19.5 | 11.9 | 77.3 | 185.4 | 331.4 | 474.4 | 263.6 |
| 19.5 to 20.5 | 10.2 | 59.1 | 159.9 | 275.7 | 425.8 | 217.2 |
| 20.5 to 21.5 | 10.4 | 55.3 | 143.6 | 270.4 | 398.9 | 197.9 |
| 21.5 to 22.6 | 11.2 | 59.3 | 150.0 | 289.9 | 454.8 | 212.0 |
| 22.6 to 23.6 | 2.8 | 32.1 | 85.0 | 139.9 | 242.4 | 118.4 |
| 23.6 to 24.6 | 9.4 | 80.1 | 213.5 | 359.4 | 547.6 | 286.3 |
| 24.6 to 25.7 | 6.3 | 47.0 | 123.5 | 216.8 | 305.2 | 160.8 |
| 25.7 to 26.7 | 10.4 | 76.4 | 185.7 | 321.9 | 488.0 | 238.9 |
| 26.7 to 27.7 | 2.1 | 15.5 | 37.6 | 66.8 | 97.9 | 47.7 |
| 27.7 to 28.7 | 3.4 | 17.8 | 47.6 | 89.3 | 127.6 | 60.7 |
| 28.7 to 29.8 | 13.6 | 77.2 | 195.0 | 353.8 | 537.6 | 246.2 |
| 29.8 to 30.8 | 6.1 | 28.2 | 82.5 | 156.4 | 238.2 | 102.6 |
| 30.8 to 31.8 | 1.5 | 10.8 | 29.0 | 55.5 | 79.9 | 35.6 |
| 31.8 to 32.8 | 3.2 | 21.4 | 56.4 | 87.4 | 122.7 | 58.6 |
| 32.8 to 33.9 | 3.5 | 22.3 | 56.2 | 104.2 | 160.6 | 66.7 |
| 33.9 to 34.9 | 2.4 | 15.6 | 38.1 | 64.7 | 104.9 | 42.7 |
| 34.9 to 35.9 | 0.6 | 4.4 | 10.5 | 22.1 | 30.2 | 12.6 |
| 35.9 to 36.9 | 2.9 | 18.9 | 46.2 | 93.1 | 133.6 | 52.0 |
| 36.9 to 38.0 | 1.8 | 12.0 | 30.4 | 55.2 | 78.3 | 31.3 |
| 38.0 to 39.0 | 0.5 | 3.8 | 9.3 | 19.2 | 28.9 | 10.6 |
| 39.0 to 40.0 | 0.1 | 0.3 | 1.6 | 3.0 | 3.1 | 1.4 |

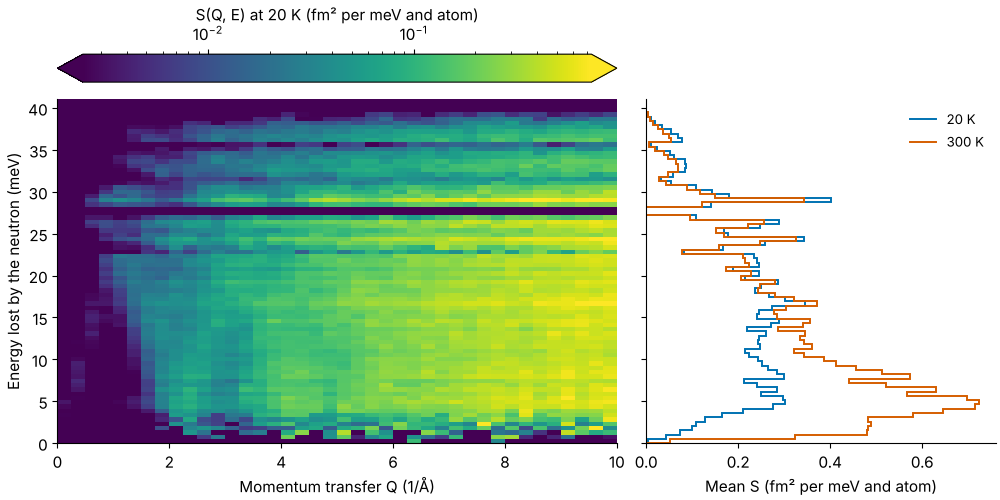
The coherent one-phonon scattering by a powder of S1289 at 20 K (left, on a logarithmic scale), and its mean over Q from 2 to 10 1/Å at two temperatures (right). The speckle comes from sampling 100 vectors in each shell of Q.

These are the peaks of the mean spectrum at 20 K. A peak is a bin, 0.51 meV wide, that stands over three combined standard errors above the dip between it and any higher one. The search starts after the first bin that lies wholly above 0.1 THz, and at most the ten highest are listed.

| Energy (meV) | THz | S (fm² per meV and atom) | Standard error of S over ten batches of directions |
| --- | --- | --- | --- |
| 4.9 | 1.18 | 0.3024 | ±0.0066 |
| 8.0 | 1.92 | 0.2990 | ±0.0073 |
| 13.1 | 3.16 | 0.2611 | ±0.0079 |
| 14.6 | 3.54 | 0.2897 | ±0.0088 |
| 16.7 | 4.03 | 0.3459 | ±0.0072 |
| 19.2 | 4.65 | 0.2855 | ±0.0052 |
| 21.3 | 5.15 | 0.2453 | ±0.0052 |
| 24.4 | 5.89 | 0.3431 | ±0.0082 |
| 26.4 | 6.39 | 0.2884 | ±0.0078 |
| 29.0 | 7.01 | 0.4018 | ±0.0067 |

## Limits

As a test, six supercells were drawn from the harmonic phonons' own distribution of displacements, with zero-point motion. This is the rms force that the harmonic constants miss in them, as a share of the whole, at the first of 100, 300 and 600 K where it passes 40%. The test's supercell is smaller than the phonons', and has harmonic constants of its own. A large share need not shift an element's mean frequency much.

| T (K) | All atoms of S1289 | Cl | K | V | Rb | Tl |
| --- | --- | --- | --- | --- | --- | --- |
| 600 | 37% | 36% | 48% | 33% | 48% | 46% |

The bars cover the sampling alone. Incoherent scattering, absorption, scattering by several phonons and the modes' widths are left out, as is which Q and E an instrument can reach. For K in S1289 48% of the rms force isn't harmonic at 600 K, so that element's motion is rough from there. No separate long-range electric term is added to the phonons, so the splitting of longitudinal from transverse optical modes is missing at Γ and rough near it. The potential has no spins, and magnetic scattering is left out.
